# Inelastic neutron scattering: Ba3Ta4Ga13, polymorph F1-6

Ba3Ta4Ga13 is treated as an alloy, with no charges.

The phonons here are calculated in the learned interatomic potential that was used for the structure search.

A neutron that creates a phonon loses that phonon's energy, so the scattering at each momentum transfer Q maps the spectrum. For one mode of angular frequency ω and eigenvector e, the strength is |Σ b·exp(−Q·U·Q/2)·(Q·e)/√m|²·(n + 1)·ħ/(2ω). Σ runs over the primitive cell's N atoms, b is the natural element's coherent scattering length in pymatgen's table, U the atom's mean square displacement, m its mass and n the mode's occupation. The dynamical matrix is taken at Q with the atoms' positions in its phases, so e already holds the phase factor through which the atoms interfere. S(Q, E) is the sum of the strengths in an energy bin, averaged over the directions of Q, and divided by N and by the bin's width. Modes under 0.1 THz are left out.

## Polymorph F1-6

The phonons are the learned potential's, from a supercell of 2160 atoms. In each of 40 shells of Q, 0.25 1/Å thick, 100 vectors were drawn at random. The table gives S(Q, E) in thousandths of fm² per meV and atom, averaged over ranges of Q in 1/Å. Empty rows are skipped. Below the optical modes the scattering comes from few of the vectors, and is the least sure. Warming fills the low modes, but its thermal factor also weakens every one-phonon line, so the warm spectrum can lie under the cold one at high energies.

| Energy (meV) | 20 K, Q 0 to 2 | 20 K, Q 2 to 4 | 20 K, Q 4 to 6 | 20 K, Q 6 to 8 | 20 K, Q 8 to 10 | 300 K, Q 2 to 10 |
| --- | --- | --- | --- | --- | --- | --- |
| 0.0 to 0.8 | 0.0 | 3.9 | 2.8 | 51.7 | 3.7 | 138.4 |
| 0.8 to 1.6 | 0.1 | 6.6 | 5.5 | 100.5 | 35.9 | 269.6 |
| 1.6 to 2.4 | 0.2 | 13.8 | 26.0 | 42.9 | 56.7 | 220.9 |
| 2.4 to 3.3 | 0.2 | 11.1 | 33.7 | 61.0 | 80.4 | 237.0 |
| 3.3 to 4.1 | 0.4 | 12.4 | 35.8 | 74.0 | 85.8 | 223.7 |
| 4.1 to 4.9 | 1.0 | 27.5 | 71.0 | 129.8 | 191.8 | 344.0 |
| 4.9 to 5.7 | 1.5 | 33.5 | 80.9 | 161.0 | 225.3 | 373.4 |
| 5.7 to 6.5 | 3.3 | 69.4 | 174.2 | 328.8 | 461.6 | 648.4 |
| 6.5 to 7.3 | 4.1 | 63.8 | 170.3 | 299.7 | 442.4 | 556.2 |
| 7.3 to 8.2 | 3.9 | 47.0 | 124.5 | 215.3 | 334.7 | 399.3 |
| 8.2 to 9.0 | 4.5 | 58.5 | 155.1 | 289.1 | 450.2 | 492.5 |
| 9.0 to 9.8 | 4.2 | 58.5 | 156.5 | 274.8 | 418.4 | 441.9 |
| 9.8 to 10.6 | 3.8 | 48.7 | 134.5 | 229.5 | 376.8 | 360.4 |
| 10.6 to 11.4 | 4.7 | 53.7 | 147.6 | 264.4 | 403.2 | 375.1 |
| 11.4 to 12.2 | 4.7 | 58.1 | 158.6 | 275.4 | 451.7 | 388.2 |
| 12.2 to 13.1 | 5.3 | 54.6 | 146.3 | 266.7 | 415.3 | 347.2 |
| 13.1 to 13.9 | 5.0 | 48.5 | 123.9 | 227.0 | 359.3 | 287.2 |
| 13.9 to 14.7 | 4.3 | 40.7 | 103.7 | 190.6 | 296.9 | 230.8 |
| 14.7 to 15.5 | 4.2 | 39.4 | 105.5 | 193.8 | 282.0 | 220.7 |
| 15.5 to 16.3 | 3.4 | 29.5 | 76.7 | 142.4 | 222.0 | 167.6 |
| 16.3 to 17.1 | 3.4 | 26.2 | 72.4 | 138.7 | 199.5 | 151.7 |
| 17.1 to 17.9 | 5.1 | 31.7 | 85.3 | 160.7 | 236.9 | 170.0 |
| 17.9 to 18.8 | 4.7 | 28.6 | 74.9 | 139.0 | 215.4 | 144.9 |
| 18.8 to 19.6 | 4.1 | 23.4 | 59.5 | 113.9 | 169.3 | 112.5 |
| 19.6 to 20.4 | 4.7 | 24.5 | 57.3 | 113.1 | 176.6 | 111.7 |
| 20.4 to 21.2 | 5.6 | 25.2 | 65.0 | 124.9 | 186.4 | 117.8 |
| 21.2 to 22.0 | 3.7 | 14.8 | 37.8 | 70.4 | 113.8 | 66.5 |
| 22.0 to 22.8 | 4.0 | 15.5 | 40.6 | 77.2 | 123.7 | 68.8 |
| 22.8 to 23.7 | 3.6 | 14.9 | 37.9 | 71.3 | 112.5 | 63.0 |
| 23.7 to 24.5 | 3.3 | 13.6 | 35.3 | 65.7 | 102.5 | 57.1 |
| 24.5 to 25.3 | 5.3 | 18.4 | 47.9 | 94.4 | 144.6 | 81.5 |
| 25.3 to 26.1 | 3.4 | 12.4 | 34.7 | 65.0 | 104.8 | 59.9 |
| 26.1 to 26.9 | 2.0 | 7.6 | 20.0 | 35.4 | 55.8 | 34.2 |
| 26.9 to 27.7 | 1.7 | 6.5 | 16.5 | 30.1 | 48.0 | 28.4 |
| 27.7 to 28.5 | 2.3 | 8.3 | 21.4 | 38.7 | 63.5 | 36.4 |
| 28.5 to 29.4 | 1.3 | 4.6 | 11.5 | 23.3 | 37.5 | 20.5 |
| 29.4 to 30.2 | 0.1 | 0.4 | 1.1 | 2.0 | 3.4 | 2.0 |
| 30.2 to 31.0 | 0.7 | 3.1 | 8.1 | 16.3 | 24.5 | 14.8 |
| 31.0 to 31.8 | 1.1 | 4.4 | 11.7 | 22.9 | 37.2 | 21.5 |

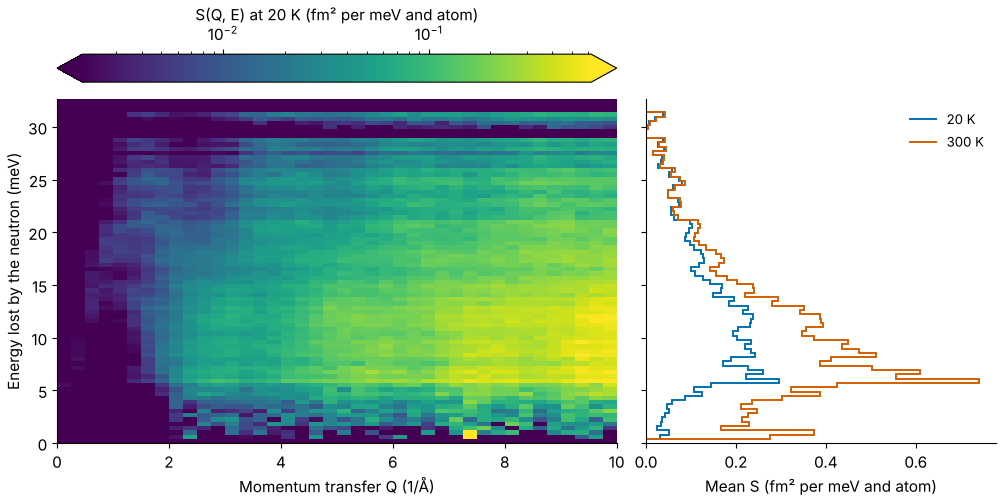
The coherent one-phonon scattering by a powder of F1-6 at 20 K (left, on a logarithmic scale), and its mean over Q from 2 to 10 1/Å at two temperatures (right). The speckle comes from sampling 100 vectors in each shell of Q.

These are the peaks of the mean spectrum at 20 K. A peak is a bin, 0.41 meV wide, that stands over three combined standard errors above the dip between it and any higher one. The search starts after the first bin that lies wholly above 0.1 THz, and at most the ten highest are listed.

| Energy (meV) | THz | S (fm² per meV and atom) | Standard error of S over ten batches of directions |
| --- | --- | --- | --- |
| 5.9 | 1.43 | 0.2948 | ±0.0087 |
| 6.7 | 1.63 | 0.2606 | ±0.0044 |
| 8.4 | 2.02 | 0.2425 | ±0.0035 |
| 12.0 | 2.91 | 0.2374 | ±0.0044 |
| 14.9 | 3.60 | 0.1678 | ±0.0025 |
| 17.3 | 4.19 | 0.1300 | ±0.0022 |
| 20.6 | 4.98 | 0.1023 | ±0.0011 |
| 22.6 | 5.47 | 0.0727 | ±0.0022 |
| 24.7 | 5.97 | 0.0804 | ±0.0019 |
| 27.9 | 6.75 | 0.0396 | ±0.0009 |

## Limits

The bars cover the sampling alone. Incoherent scattering, absorption, scattering by several phonons and the modes' widths are left out, as is which Q and E an instrument can reach.
